# Inelastic neutron scattering: TaBi6SbF40, polymorph F1

The nominal charges in TaBi6SbF40 are Ta +5, Bi +5, Sb +5 and F -1.

The phonons here are calculated in the learned interatomic potential that was used for the structure search.

A neutron that creates a phonon loses that phonon's energy, so the scattering at each momentum transfer Q maps the spectrum. For one mode of angular frequency ω and eigenvector e, the strength is |Σ b·exp(−Q·U·Q/2)·(Q·e)/√m|²·(n + 1)·ħ/(2ω). Σ runs over the primitive cell's N atoms, b is the natural element's coherent scattering length in pymatgen's table, U the atom's mean square displacement, m its mass and n the mode's occupation. The dynamical matrix is taken at Q with the atoms' positions in its phases, so e already holds the phase factor through which the atoms interfere. S(Q, E) is the sum of the strengths in an energy bin, averaged over the directions of Q, and divided by N and by the bin's width. Modes under 0.1 THz are left out.

Polymorph F1 is an ensemble of orderings. This covers ordering F1-3 (Cm, 48 atoms), ordering F1-1 (P1, 48 atoms), ordering F1-6 (P1, 48 atoms) and ordering F1-9 (C2, 48 atoms), which stand for 36%, 28%, 22% and 13% of its weight at 300 K, each for itself and for any uncalculated orderings that are assigned to it.

## Ordering F1-3

The phonons are the learned potential's, from a supercell of 3360 atoms. In each of 40 shells of Q, 0.25 1/Å thick, 100 vectors were drawn at random. The table gives S(Q, E) in thousandths of fm² per meV and atom, averaged over ranges of Q in 1/Å. Empty rows are skipped. Below the optical modes the scattering comes from few of the vectors, and is the least sure. Warming fills the low modes, but its thermal factor also weakens every one-phonon line, so the warm spectrum can lie under the cold one at high energies.

| Energy (meV) | 20 K, Q 0 to 2 | 20 K, Q 2 to 4 | 20 K, Q 4 to 6 | 20 K, Q 6 to 8 | 20 K, Q 8 to 10 | 300 K, Q 2 to 10 |
| --- | --- | --- | --- | --- | --- | --- |
| 0.0 to 2.5 | 1.3 | 13.9 | 67.5 | 99.1 | 221.7 | 405.4 |
| 2.5 to 4.9 | 5.0 | 45.8 | 129.0 | 267.2 | 315.2 | 526.1 |
| 4.9 to 7.4 | 6.5 | 67.4 | 160.6 | 327.9 | 394.9 | 462.4 |
| 7.4 to 9.8 | 2.1 | 45.7 | 109.2 | 188.7 | 234.4 | 193.5 |
| 9.8 to 12.3 | 2.3 | 54.9 | 144.1 | 235.4 | 322.5 | 194.8 |
| 12.3 to 14.7 | 3.2 | 37.9 | 103.6 | 165.7 | 228.4 | 123.6 |
| 14.7 to 17.2 | 3.5 | 45.1 | 108.2 | 192.9 | 252.2 | 122.3 |
| 17.2 to 19.7 | 2.2 | 32.8 | 78.2 | 130.8 | 175.4 | 76.0 |
| 19.7 to 22.1 | 3.3 | 29.9 | 75.7 | 123.9 | 165.0 | 66.9 |
| 22.1 to 24.6 | 3.9 | 31.7 | 78.3 | 132.6 | 184.2 | 66.9 |
| 24.6 to 27.0 | 4.8 | 27.2 | 68.3 | 114.6 | 156.5 | 54.0 |
| 27.0 to 29.5 | 5.1 | 24.2 | 56.3 | 100.9 | 136.6 | 44.2 |
| 29.5 to 31.9 | 5.9 | 24.0 | 56.2 | 95.9 | 137.3 | 41.4 |
| 31.9 to 34.4 | 2.0 | 8.0 | 17.8 | 32.4 | 47.7 | 13.9 |
| 34.4 to 36.9 | 3.7 | 13.9 | 33.2 | 61.6 | 88.2 | 24.3 |
| 36.9 to 39.3 | 0.0 | 0.0 | 0.1 | 0.0 | 0.1 | 0.0 |
| 51.6 to 54.1 | 0.3 | 3.3 | 9.4 | 14.8 | 21.2 | 6.9 |
| 59.0 to 61.4 | 0.8 | 4.7 | 11.7 | 20.2 | 30.5 | 9.0 |
| 61.4 to 63.9 | 0.1 | 1.0 | 2.9 | 4.8 | 7.0 | 2.1 |
| 63.9 to 66.3 | 0.4 | 2.4 | 6.3 | 10.9 | 16.2 | 4.6 |
| 66.3 to 68.8 | 0.0 | 0.1 | 0.5 | 0.7 | 0.9 | 0.3 |
| 73.7 to 76.2 | 0.9 | 6.0 | 16.0 | 29.8 | 42.8 | 10.3 |
| 76.2 to 78.6 | 2.3 | 10.8 | 28.1 | 45.2 | 70.3 | 17.7 |
| 78.6 to 81.1 | 0.9 | 5.7 | 14.9 | 24.3 | 37.4 | 9.3 |
| 81.1 to 83.5 | 0.7 | 3.6 | 9.1 | 16.4 | 25.2 | 5.9 |
| 83.5 to 86.0 | 0.3 | 1.8 | 4.4 | 8.3 | 12.5 | 2.9 |
| 86.0 to 88.5 | 0.4 | 1.9 | 4.7 | 8.0 | 12.7 | 3.0 |
| 88.5 to 90.9 | 0.1 | 1.1 | 2.9 | 4.8 | 6.7 | 1.7 |
| 90.9 to 93.4 | 0.1 | 0.7 | 1.6 | 2.7 | 4.4 | 1.0 |
| 93.4 to 95.8 | 0.3 | 0.9 | 2.2 | 4.0 | 6.0 | 1.4 |

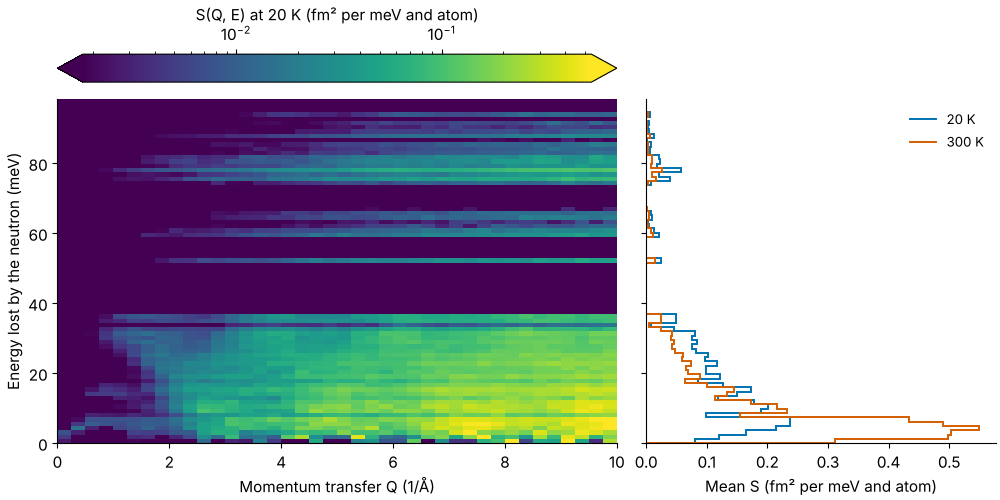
The coherent one-phonon scattering by a powder of ordering F1-3 at 20 K (left, on a logarithmic scale), and its mean over Q from 2 to 10 1/Å at two temperatures (right). The speckle comes from sampling 100 vectors in each shell of Q.

These are the peaks of the mean spectrum at 20 K. A peak is a bin, 1.23 meV wide, that stands over three combined standard errors above the dip between it and any higher one. The search starts after the first bin that lies wholly above 0.1 THz, and at most the ten highest are listed.

| Energy (meV) | THz | S (fm² per meV and atom) | Standard error of S over ten batches of directions |
| --- | --- | --- | --- |
| 6.8 | 1.63 | 0.2381 | ±0.0034 |
| 10.4 | 2.53 | 0.2007 | ±0.0056 |
| 15.4 | 3.71 | 0.1723 | ±0.0022 |
| 19.0 | 4.60 | 0.1223 | ±0.0022 |
| 22.7 | 5.50 | 0.1168 | ±0.0016 |
| 28.9 | 6.98 | 0.0830 | ±0.0013 |
| 36.2 | 8.76 | 0.0497 | ±0.0010 |
| 52.2 | 12.63 | 0.0243 | ±0.0006 |
| 75.6 | 18.27 | 0.0387 | ±0.0009 |
| 78.0 | 18.86 | 0.0567 | ±0.0004 |

## Ordering F1-1

The phonons are the learned potential's, from a supercell of 3360 atoms. In each of 40 shells of Q, 0.25 1/Å thick, 100 vectors were drawn at random. The table gives S(Q, E) in thousandths of fm² per meV and atom, averaged over ranges of Q in 1/Å. Empty rows are skipped. Below the optical modes the scattering comes from few of the vectors, and is the least sure. Warming fills the low modes, but its thermal factor also weakens every one-phonon line, so the warm spectrum can lie under the cold one at high energies.

| Energy (meV) | 20 K, Q 0 to 2 | 20 K, Q 2 to 4 | 20 K, Q 4 to 6 | 20 K, Q 6 to 8 | 20 K, Q 8 to 10 | 300 K, Q 2 to 10 |
| --- | --- | --- | --- | --- | --- | --- |
| 0.0 to 2.5 | 1.3 | 14.3 | 72.6 | 107.9 | 210.8 | 411.2 |
| 2.5 to 5.0 | 5.1 | 46.7 | 131.3 | 268.5 | 322.9 | 530.7 |
| 5.0 to 7.4 | 6.4 | 65.5 | 156.4 | 325.7 | 385.7 | 452.2 |
| 7.4 to 9.9 | 2.1 | 46.9 | 114.0 | 197.2 | 243.2 | 198.6 |
| 9.9 to 12.4 | 2.3 | 52.5 | 138.2 | 221.3 | 307.8 | 184.1 |
| 12.4 to 14.9 | 3.2 | 39.5 | 105.7 | 171.9 | 238.8 | 126.7 |
| 14.9 to 17.3 | 3.4 | 43.6 | 104.4 | 185.0 | 240.7 | 116.1 |
| 17.3 to 19.8 | 2.2 | 31.6 | 76.1 | 125.7 | 169.2 | 72.8 |
| 19.8 to 22.3 | 3.5 | 30.9 | 77.0 | 130.5 | 171.5 | 68.5 |
| 22.3 to 24.8 | 4.1 | 31.4 | 77.7 | 128.1 | 179.3 | 64.8 |
| 24.8 to 27.2 | 4.7 | 27.4 | 69.1 | 117.8 | 157.4 | 54.3 |
| 27.2 to 29.7 | 4.8 | 23.7 | 54.0 | 94.7 | 132.6 | 42.2 |
| 29.7 to 32.2 | 6.3 | 24.5 | 57.9 | 101.2 | 144.6 | 43.6 |
| 32.2 to 34.7 | 1.8 | 6.6 | 15.1 | 27.2 | 39.3 | 11.6 |
| 34.7 to 37.2 | 2.6 | 10.6 | 24.6 | 45.6 | 66.2 | 18.1 |
| 37.2 to 39.6 | 0.6 | 2.0 | 5.0 | 9.4 | 13.6 | 3.6 |
| 49.5 to 52.0 | 0.2 | 1.7 | 4.8 | 7.6 | 10.8 | 3.6 |
| 52.0 to 54.5 | 0.2 | 1.6 | 4.5 | 7.1 | 10.2 | 3.2 |
| 57.0 to 59.4 | 0.4 | 2.2 | 5.7 | 9.6 | 13.6 | 4.2 |
| 59.4 to 61.9 | 0.4 | 2.3 | 5.6 | 9.5 | 15.2 | 4.3 |
| 61.9 to 64.4 | 0.4 | 2.4 | 6.6 | 11.6 | 17.0 | 4.9 |
| 64.4 to 66.9 | 0.1 | 0.4 | 0.8 | 1.6 | 2.3 | 0.7 |
| 66.9 to 69.3 | 0.2 | 0.9 | 2.5 | 4.2 | 6.1 | 1.8 |
| 74.3 to 76.8 | 1.0 | 6.3 | 17.0 | 31.4 | 45.4 | 11.0 |
| 76.8 to 79.3 | 2.5 | 12.0 | 31.6 | 50.4 | 77.6 | 19.6 |
| 79.3 to 81.7 | 1.0 | 6.1 | 15.6 | 25.9 | 41.1 | 9.8 |
| 81.7 to 84.2 | 0.3 | 1.5 | 3.4 | 7.1 | 10.3 | 2.4 |
| 84.2 to 86.7 | 0.3 | 1.8 | 4.3 | 7.6 | 11.7 | 2.7 |
| 86.7 to 89.2 | 0.4 | 1.9 | 4.9 | 8.3 | 12.5 | 3.0 |
| 89.2 to 91.6 | 0.2 | 1.7 | 4.2 | 7.1 | 11.0 | 2.6 |
| 91.6 to 94.1 | 0.0 | 0.1 | 0.2 | 0.4 | 0.5 | 0.1 |
| 94.1 to 96.6 | 0.3 | 0.8 | 2.1 | 3.8 | 5.8 | 1.4 |

These are the peaks of the mean spectrum at 20 K. A peak is a bin, 1.24 meV wide, that stands over three combined standard errors above the dip between it and any higher one. The search starts after the first bin that lies wholly above 0.1 THz, and at most the ten highest are listed.

| Energy (meV) | THz | S (fm² per meV and atom) | Standard error of S over ten batches of directions |
| --- | --- | --- | --- |
| 5.6 | 1.35 | 0.2389 | ±0.0076 |
| 9.3 | 2.25 | 0.2069 | ±0.0057 |
| 14.2 | 3.44 | 0.1612 | ±0.0028 |
| 19.2 | 4.64 | 0.1162 | ±0.0022 |
| 22.9 | 5.54 | 0.1101 | ±0.0012 |
| 30.3 | 7.34 | 0.0860 | ±0.0017 |
| 35.3 | 8.53 | 0.0456 | ±0.0005 |
| 58.8 | 14.22 | 0.0155 | ±0.0003 |
| 74.9 | 18.12 | 0.0298 | ±0.0009 |
| 77.4 | 18.71 | 0.0553 | ±0.0005 |

## Ordering F1-6

The phonons are the learned potential's, from a supercell of 3360 atoms. In each of 40 shells of Q, 0.25 1/Å thick, 100 vectors were drawn at random. The table gives S(Q, E) in thousandths of fm² per meV and atom, averaged over ranges of Q in 1/Å. Empty rows are skipped. Below the optical modes the scattering comes from few of the vectors, and is the least sure. Warming fills the low modes, but its thermal factor also weakens every one-phonon line, so the warm spectrum can lie under the cold one at high energies.

| Energy (meV) | 20 K, Q 0 to 2 | 20 K, Q 2 to 4 | 20 K, Q 4 to 6 | 20 K, Q 6 to 8 | 20 K, Q 8 to 10 | 300 K, Q 2 to 10 |
| --- | --- | --- | --- | --- | --- | --- |
| 0.0 to 2.5 | 1.4 | 11.1 | 72.4 | 111.5 | 186.8 | 413.4 |
| 2.5 to 4.9 | 5.1 | 45.1 | 127.7 | 264.3 | 317.4 | 523.0 |
| 4.9 to 7.4 | 6.4 | 67.9 | 164.9 | 326.8 | 392.2 | 462.4 |
| 7.4 to 9.8 | 2.1 | 45.8 | 108.6 | 188.9 | 237.3 | 193.5 |
| 9.8 to 12.3 | 2.3 | 53.5 | 139.1 | 229.2 | 312.9 | 188.5 |
| 12.3 to 14.7 | 3.2 | 38.8 | 107.9 | 170.5 | 235.9 | 127.1 |
| 14.7 to 17.2 | 3.5 | 45.4 | 107.8 | 192.6 | 249.1 | 120.5 |
| 17.2 to 19.7 | 2.3 | 31.9 | 76.4 | 128.1 | 169.6 | 73.3 |
| 19.7 to 22.1 | 3.3 | 30.3 | 75.5 | 123.3 | 168.7 | 66.6 |
| 22.1 to 24.6 | 3.9 | 31.5 | 77.6 | 129.4 | 179.9 | 65.1 |
| 24.6 to 27.0 | 5.0 | 28.8 | 73.2 | 123.7 | 166.8 | 57.4 |
| 27.0 to 29.5 | 4.9 | 24.0 | 56.5 | 98.3 | 133.7 | 43.5 |
| 29.5 to 32.0 | 5.3 | 21.2 | 47.9 | 86.5 | 122.5 | 36.7 |
| 32.0 to 34.4 | 2.7 | 10.2 | 24.0 | 41.6 | 61.9 | 18.1 |
| 34.4 to 36.9 | 3.6 | 13.4 | 31.9 | 59.2 | 85.4 | 23.4 |
| 51.6 to 54.1 | 0.3 | 3.3 | 9.4 | 14.7 | 21.1 | 6.8 |
| 59.0 to 61.5 | 0.8 | 4.8 | 11.8 | 19.9 | 30.3 | 8.9 |
| 61.5 to 63.9 | 0.2 | 1.0 | 2.7 | 5.2 | 7.2 | 2.1 |
| 63.9 to 66.4 | 0.4 | 2.4 | 6.3 | 11.0 | 16.2 | 4.6 |
| 66.4 to 68.8 | 0.0 | 0.2 | 0.4 | 0.6 | 0.9 | 0.3 |
| 73.7 to 76.2 | 0.9 | 5.9 | 15.9 | 29.1 | 42.1 | 10.1 |
| 76.2 to 78.7 | 2.3 | 10.9 | 28.4 | 45.5 | 70.9 | 17.6 |
| 78.7 to 81.1 | 1.1 | 6.3 | 16.1 | 27.1 | 41.0 | 10.1 |
| 81.1 to 83.6 | 0.5 | 3.1 | 7.5 | 13.8 | 21.3 | 4.9 |
| 83.6 to 86.0 | 0.2 | 1.1 | 2.9 | 4.6 | 7.6 | 1.7 |
| 86.0 to 88.5 | 0.5 | 2.6 | 6.4 | 11.5 | 17.3 | 4.1 |
| 88.5 to 91.0 | 0.1 | 1.2 | 3.2 | 5.4 | 7.7 | 2.0 |
| 91.0 to 93.4 | 0.1 | 0.6 | 1.2 | 2.2 | 3.6 | 0.8 |
| 93.4 to 95.9 | 0.3 | 0.9 | 2.2 | 3.9 | 6.0 | 1.4 |

These are the peaks of the mean spectrum at 20 K. A peak is a bin, 1.23 meV wide, that stands over three combined standard errors above the dip between it and any higher one. The search starts after the first bin that lies wholly above 0.1 THz, and at most the ten highest are listed.

| Energy (meV) | THz | S (fm² per meV and atom) | Standard error of S over ten batches of directions |
| --- | --- | --- | --- |
| 6.8 | 1.63 | 0.2383 | ±0.0036 |
| 9.2 | 2.23 | 0.1954 | ±0.0056 |
| 15.4 | 3.72 | 0.1682 | ±0.0023 |
| 19.1 | 4.61 | 0.1179 | ±0.0021 |
| 22.7 | 5.50 | 0.1143 | ±0.0015 |
| 25.2 | 6.09 | 0.1024 | ±0.0010 |
| 28.9 | 6.98 | 0.0847 | ±0.0007 |
| 31.3 | 7.58 | 0.0724 | ±0.0010 |
| 35.0 | 8.47 | 0.0491 | ±0.0006 |
| 78.1 | 18.87 | 0.0545 | ±0.0005 |

## Ordering F1-9

The phonons are the learned potential's, from a supercell of 3360 atoms. In each of 40 shells of Q, 0.25 1/Å thick, 100 vectors were drawn at random. The table gives S(Q, E) in thousandths of fm² per meV and atom, averaged over ranges of Q in 1/Å. Empty rows are skipped. Below the optical modes the scattering comes from few of the vectors, and is the least sure. Warming fills the low modes, but its thermal factor also weakens every one-phonon line, so the warm spectrum can lie under the cold one at high energies.

| Energy (meV) | 20 K, Q 0 to 2 | 20 K, Q 2 to 4 | 20 K, Q 4 to 6 | 20 K, Q 6 to 8 | 20 K, Q 8 to 10 | 300 K, Q 2 to 10 |
| --- | --- | --- | --- | --- | --- | --- |
| 0.0 to 2.5 | 1.1 | 20.3 | 99.0 | 85.6 | 151.3 | 415.6 |
| 2.5 to 4.9 | 5.8 | 43.5 | 157.5 | 254.6 | 308.9 | 555.3 |
| 4.9 to 7.4 | 6.0 | 66.3 | 153.2 | 303.9 | 382.8 | 446.1 |
| 7.4 to 9.8 | 2.3 | 45.7 | 109.7 | 223.2 | 252.6 | 209.3 |
| 9.8 to 12.3 | 2.5 | 55.9 | 144.9 | 229.5 | 318.7 | 192.0 |
| 12.3 to 14.8 | 3.4 | 41.7 | 110.0 | 172.5 | 228.4 | 127.4 |
| 14.8 to 17.2 | 4.0 | 44.0 | 108.5 | 179.6 | 247.7 | 117.5 |
| 17.2 to 19.7 | 2.4 | 28.6 | 69.0 | 119.8 | 159.6 | 67.7 |
| 19.7 to 22.1 | 3.5 | 31.5 | 76.7 | 135.6 | 182.1 | 70.3 |
| 22.1 to 24.6 | 3.6 | 30.3 | 70.7 | 116.8 | 172.6 | 60.2 |
| 24.6 to 27.1 | 5.0 | 33.1 | 78.8 | 131.0 | 176.0 | 62.1 |
| 27.1 to 29.5 | 4.8 | 23.2 | 53.9 | 98.4 | 127.4 | 42.3 |
| 29.5 to 32.0 | 5.1 | 20.1 | 48.7 | 86.7 | 124.7 | 37.3 |
| 32.0 to 34.4 | 2.3 | 8.1 | 19.5 | 35.9 | 49.7 | 15.2 |
| 34.4 to 36.9 | 3.7 | 14.1 | 34.0 | 64.6 | 91.3 | 25.4 |
| 49.2 to 51.7 | 0.0 | 0.0 | 0.1 | 0.1 | 0.2 | 0.1 |
| 51.7 to 54.1 | 0.4 | 3.4 | 8.8 | 15.9 | 20.8 | 6.9 |
| 56.6 to 59.0 | 0.0 | 0.0 | 0.1 | 0.0 | 0.1 | 0.0 |
| 59.0 to 61.5 | 0.8 | 4.7 | 12.9 | 20.7 | 30.9 | 9.3 |
| 61.5 to 64.0 | 0.2 | 1.2 | 3.3 | 5.4 | 7.1 | 2.3 |
| 64.0 to 66.4 | 0.5 | 2.7 | 6.7 | 11.1 | 16.0 | 4.8 |
| 66.4 to 68.9 | 0.0 | 0.0 | 0.2 | 0.1 | 0.4 | 0.1 |
| 73.8 to 76.3 | 1.1 | 6.3 | 17.4 | 29.6 | 47.4 | 10.9 |
| 76.3 to 78.7 | 1.9 | 9.5 | 24.5 | 41.6 | 61.4 | 15.4 |
| 78.7 to 81.2 | 1.4 | 8.0 | 20.6 | 34.5 | 52.2 | 12.8 |
| 81.2 to 83.7 | 0.4 | 2.1 | 5.3 | 8.6 | 15.1 | 3.4 |
| 83.7 to 86.1 | 0.2 | 1.1 | 2.8 | 4.9 | 7.9 | 1.8 |
| 86.1 to 88.6 | 0.5 | 2.5 | 6.5 | 11.0 | 16.4 | 4.1 |
| 88.6 to 91.0 | 0.1 | 0.9 | 2.3 | 4.0 | 5.6 | 1.5 |
| 91.0 to 93.5 | 0.1 | 0.8 | 1.9 | 3.4 | 5.8 | 1.3 |
| 93.5 to 96.0 | 0.3 | 0.8 | 2.1 | 4.0 | 5.9 | 1.5 |

These are the peaks of the mean spectrum at 20 K. A peak is a bin, 1.23 meV wide, that stands over three combined standard errors above the dip between it and any higher one. The search starts after the first bin that lies wholly above 0.1 THz, and at most the ten highest are listed.

| Energy (meV) | THz | S (fm² per meV and atom) | Standard error of S over ten batches of directions |
| --- | --- | --- | --- |
| 5.5 | 1.34 | 0.2332 | ±0.0079 |
| 9.2 | 2.23 | 0.2158 | ±0.0052 |
| 11.7 | 2.83 | 0.1992 | ±0.0042 |
| 15.4 | 3.72 | 0.1698 | ±0.0015 |
| 20.3 | 4.91 | 0.1157 | ±0.0017 |
| 22.8 | 5.50 | 0.1068 | ±0.0015 |
| 25.2 | 6.10 | 0.1135 | ±0.0017 |
| 28.9 | 6.99 | 0.0807 | ±0.0009 |
| 31.4 | 7.58 | 0.0776 | ±0.0012 |
| 36.3 | 8.77 | 0.0616 | ±0.0011 |

## Limits

As a test, six supercells were drawn from the harmonic phonons' own distribution of displacements, with zero-point motion. This is the rms force that the harmonic constants miss in them, as a share of the whole, at the first of 100, 300 and 600 K where it passes 40%. The test's supercell is smaller than the phonons', and has harmonic constants of its own. A large share need not shift an element's mean frequency much.

| T (K) | All atoms of ordering F1-3 | F | Sb | Ta | Bi |
| --- | --- | --- | --- | --- | --- |
| 600 | 46% | 49% | 40% | 49% | 40% |

| T (K) | All atoms of ordering F1-1 | F | Sb | Ta | Bi |
| --- | --- | --- | --- | --- | --- |
| 600 | 44% | 48% | 37% | 52% | 37% |

| T (K) | All atoms of ordering F1-6 | F | Sb | Ta | Bi |
| --- | --- | --- | --- | --- | --- |
| 600 | 46% | 51% | 34% | 40% | 38% |

| T (K) | All atoms of ordering F1-9 | F | Sb | Ta | Bi |
| --- | --- | --- | --- | --- | --- |
| 600 | 45% | 48% | 39% | 39% | 41% |

The bars cover the sampling alone. Incoherent scattering, absorption, scattering by several phonons and the modes' widths are left out, as is which Q and E an instrument can reach. With the force constants interpolated between the supercell's own wave vectors, ordering F1-3 has imaginary modes down to 0.18i THz, which are left out of any sum that meets them. At q = (2/15, 0, −1/15) in the conventional cell's reciprocal axes, interpolation gives 0.18i THz, and a supercell that holds that wave vector gives 0.22 THz. So that mode is an artefact of the interpolation. With the force constants interpolated between the supercell's own wave vectors, ordering F1-1 has imaginary modes down to 0.23i THz, which are left out of any sum that meets them. At q = (0, 1/8, 0) in the conventional cell's reciprocal axes, interpolation gives 0.23i THz, and a supercell that holds that wave vector gives 0.22 THz. So that mode is an artefact of the interpolation. With the force constants interpolated between the supercell's own wave vectors, ordering F1-6 has imaginary modes down to 0.26i THz, which are left out of any sum that meets them. At q = (1/8, 0, 0) in the conventional cell's reciprocal axes, interpolation gives 0.26i THz, and a supercell that holds that wave vector gives 0.22 THz. So that mode is an artefact of the interpolation. With the force constants interpolated between the supercell's own wave vectors, ordering F1-9 has imaginary modes down to 0.17i THz, which are left out of any sum that meets them. At q = (−1/9, 0, −1/18) in the conventional cell's reciprocal axes, interpolation gives 0.17i THz, and a supercell that holds that wave vector gives 0.18 THz. So that mode is an artefact of the interpolation. In ordering F1-3 46% of the rms force at 600 K isn't harmonic, so its values at that temperature and above are rough. In ordering F1-1 44% of the rms force at 600 K isn't harmonic, so its values at that temperature and above are rough. In ordering F1-6 46% of the rms force at 600 K isn't harmonic, so its values at that temperature and above are rough. In ordering F1-9 45% of the rms force at 600 K isn't harmonic, so its values at that temperature and above are rough. No separate long-range electric term is added to the phonons, so the splitting of longitudinal from transverse optical modes is missing at Γ and rough near it.
